# Powder patterns and thermal motion: Yb4Pb3Se3N12, polymorph S42

DFT here is VASP in r²SCAN+rVV10.

The nominal charges in Yb4Pb3Se3N12 are Yb +3, Pb +4, Se +4 and N -3.

The phonons here are calculated in the learned interatomic potential that was used for the structure search.

A powder pattern is how a laboratory would recognise the phase. The lines' places follow from the cell by Bragg's law, λ = 2d sin θ, and their strengths from the structure factor F = Σ f·exp(−2π² g·U·g)·exp(2πi g·r), summed over the atoms. Here g is the reciprocal vector of length 1/d, r an atom's place, U its tensor of mean square displacements, and f its scattering strength. For X-rays f starts at the atomic number and falls with sin θ/λ, and for neutrons it's a fixed length, which doesn't grow with the atomic number. Both come from standard tables for neutral, natural atoms. The wavelength is set to λ = 1.5406 Å (copper Kα₁) throughout.

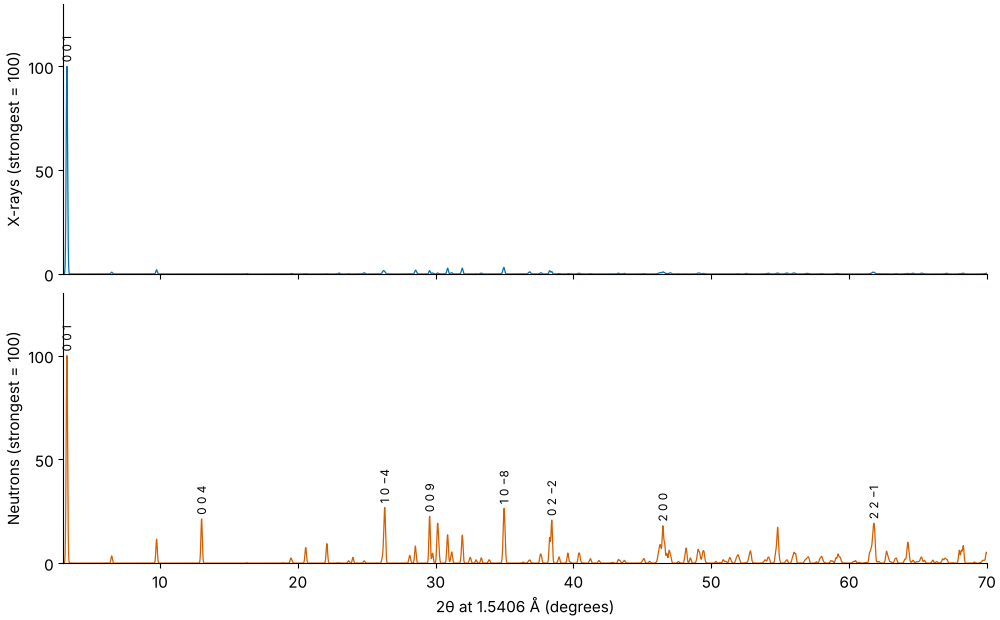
The calculated powder pattern of S42, for X-rays (top) and neutrons (bottom). Lines are given a full width of 0.12°, and some strong peaks are labelled, in the conventional cell of S42, by the reflection that adds the most at their top.

## Polymorph S42

DFT's static cell, in P1, has a = 3.903, b = 4.699 and c = 27.263 Å, with α = 94.8°, β = 90.1° and γ = 90.1°. No thermal expansion could be calculated for it, so that cell is used, and a warm sample's lines would shift.

Its harmonic phonons in the learned potential aren't all real as interpolated, so no thermal factors are applied, and the lines at high angles are too strong.

### The strongest X-ray line, worked through

For 0 0 1, d = 27.1666 Å, so 2θ = 3.25° and sin θ/λ = 0.0184 per Å. Each element's sum is over its atoms in the calculated cell of 22, and holds their phases.

| Element | f (electrons) | Sum, real part | Imaginary part |
| --- | --- | --- | --- |
| N | 6.96 | −3.218 | −0.012 |
| Se | 33.89 | 1.345 | −0.084 |
| Yb | 69.79 | 2.941 | −0.039 |
| Pb | 81.78 | 1.294 | −0.042 |

Adding f times each sum gives |F| = 334.3 electrons. The line's strength is |F|² times the number of equivalent reflections, 2, times the Lorentz and polarisation factor (1 + cos²2θ)/(sin²θ·cos θ) = 2484.6. Neutrons have the same form without the factor 1 + cos²2θ.

### Lines

From 2θ = 3.1° to 70°, 153 distinct reflections reach 1% of the strongest for X-rays or for neutrons. These are the 150 strongest. Reflections that overlap are listed apart.

| h k l | d (Å) | 2θ (°) | Equivalents | X-ray F (electrons) | X-ray strength (strongest = 100) | Neutron F (fm) | Neutron strength (strongest = 100) |
| --- | --- | --- | --- | --- | --- | --- | --- |
| 0 0 1 | 27.1666 | 3.25 | 2 | 334.3 | 100.0 | 29.4 | 100.0 |
| 0 0 2 | 13.5833 | 6.50 | 2 | 62.0 | 0.9 | 11.0 | 3.5 |
| 0 0 3 | 9.0555 | 9.76 | 2 | 141.8 | 2.0 | 29.9 | 11.5 |
| 0 0 4 | 6.7916 | 13.02 | 2 | 30.9 | 0.1 | 54.0 | 21.3 |
| 0 1 1 | 4.5504 | 19.49 | 2 | 63.8 | 0.1 | 23.9 | 1.9 |
| 0 1 2 | 4.3162 | 20.56 | 2 | 33.5 | 0.0 | 34.3 | 3.5 |
| 0 1 −3 | 4.3092 | 20.59 | 2 | 73.2 | 0.1 | 38.4 | 4.4 |
| 0 1 3 | 4.0234 | 22.08 | 2 | 19.7 | 0.0 | 22.1 | 1.3 |
| 0 1 −4 | 4.0155 | 22.12 | 2 | 81.9 | 0.1 | 57.3 | 8.5 |
| 0 1 −5 | 3.7039 | 24.01 | 2 | 2.7 | 0.0 | 35.1 | 2.7 |
| 0 1 5 | 3.4081 | 26.13 | 2 | 146.3 | 0.3 | 29.5 | 1.6 |
| 0 0 8 | 3.3958 | 26.22 | 2 | 269.8 | 0.9 | 46.6 | 4.0 |
| 1 0 −4 | 3.3873 | 26.29 | 2 | 213.7 | 0.6 | 87.5 | 14.2 |
| 1 0 4 | 3.3812 | 26.34 | 2 | 207.8 | 0.6 | 89.6 | 14.8 |
| 1 0 −5 | 3.1732 | 28.10 | 2 | 63.0 | 0.0 | 35.3 | 2.0 |
| 1 0 5 | 3.1669 | 28.15 | 2 | 74.0 | 0.1 | 37.5 | 2.3 |
| 0 1 6 | 3.1262 | 28.53 | 2 | 341.1 | 1.3 | 70.2 | 7.8 |
| 0 0 9 | 3.0185 | 29.57 | 2 | 400.4 | 1.6 | 123.4 | 22.6 |
| 1 −1 1 | 2.9987 | 29.77 | 2 | 121.5 | 0.1 | 30.5 | 1.4 |
| 1 1 0 | 2.9965 | 29.79 | 2 | 131.0 | 0.2 | 40.7 | 2.4 |
| −1 1 1 | 2.9647 | 30.12 | 2 | 108.9 | 0.1 | 76.2 | 8.3 |
| 1 −1 2 | 2.9618 | 30.15 | 2 | 118.5 | 0.1 | 27.4 | 1.1 |
| 1 1 1 | 2.9606 | 30.16 | 2 | 96.0 | 0.1 | 55.9 | 4.5 |
| 1 0 −6 | 2.9594 | 30.17 | 2 | 82.7 | 0.1 | 65.4 | 6.1 |
| 1 0 6 | 2.9533 | 30.24 | 2 | 36.5 | 0.0 | 60.3 | 5.2 |
| −1 1 2 | 2.8974 | 30.84 | 2 | 296.0 | 0.8 | 56.3 | 4.3 |
| 1 1 −3 | 2.8930 | 30.88 | 2 | 268.4 | 0.7 | 41.7 | 2.4 |
| 1 1 2 | 2.8927 | 30.89 | 2 | 312.5 | 0.9 | 74.3 | 7.5 |
| 0 1 7 | 2.8718 | 31.12 | 2 | 176.4 | 0.3 | 40.3 | 2.2 |
| 0 1 −8 | 2.8656 | 31.19 | 2 | 219.1 | 0.4 | 56.7 | 4.3 |
| −1 1 3 | 2.8041 | 31.89 | 2 | 313.5 | 0.8 | 50.0 | 3.2 |
| 1 1 −4 | 2.7993 | 31.94 | 2 | 332.0 | 0.9 | 63.7 | 5.2 |
| 1 1 3 | 2.7990 | 31.95 | 2 | 272.6 | 0.6 | 29.8 | 1.1 |
| 1 −1 4 | 2.7985 | 31.95 | 2 | 301.7 | 0.8 | 65.4 | 5.5 |
| 1 0 −7 | 2.7550 | 32.47 | 2 | 47.7 | 0.0 | 34.7 | 1.5 |
| 1 0 7 | 2.7493 | 32.54 | 2 | 72.1 | 0.0 | 40.1 | 2.0 |
| 0 0 10 | 2.7167 | 32.94 | 2 | 92.9 | 0.1 | 36.3 | 1.6 |
| 1 1 4 | 2.6872 | 33.32 | 2 | 142.2 | 0.2 | 35.1 | 1.5 |
| 0 1 8 | 2.6454 | 33.86 | 2 | 19.1 | 0.0 | 30.8 | 1.1 |
| −1 1 5 | 2.5699 | 34.88 | 2 | 348.6 | 0.9 | 55.2 | 3.3 |
| 1 1 −6 | 2.5650 | 34.95 | 2 | 345.9 | 0.8 | 62.0 | 4.2 |
| 1 0 −8 | 2.5646 | 34.96 | 2 | 144.7 | 0.1 | 93.7 | 9.5 |
| 1 1 5 | 2.5646 | 34.96 | 2 | 368.2 | 0.9 | 55.5 | 3.3 |
| 1 −1 6 | 2.5630 | 34.98 | 2 | 367.2 | 0.9 | 64.3 | 4.5 |
| 1 0 8 | 2.5593 | 35.03 | 2 | 157.4 | 0.2 | 96.7 | 10.1 |
| 1 0 −9 | 2.3902 | 37.60 | 2 | 249.5 | 0.4 | 58.5 | 3.2 |
| 1 0 9 | 2.3854 | 37.68 | 2 | 248.3 | 0.4 | 53.1 | 2.7 |
| 0 2 −1 | 2.3493 | 38.28 | 2 | 523.6 | 1.6 | 114.8 | 12.1 |
| 0 2 0 | 2.3410 | 38.42 | 2 | 307.7 | 0.5 | 93.5 | 8.0 |
| 0 2 −2 | 2.3401 | 38.44 | 2 | 326.8 | 0.6 | 118.5 | 12.8 |
| 1 −1 8 | 2.3087 | 38.98 | 2 | 114.5 | 0.1 | 48.9 | 2.1 |
| 0 2 2 | 2.2752 | 39.58 | 2 | 134.3 | 0.1 | 60.0 | 3.1 |
| 0 2 −4 | 2.2728 | 39.62 | 2 | 126.7 | 0.1 | 50.7 | 2.2 |
| 1 0 −10 | 2.2320 | 40.38 | 2 | 226.7 | 0.3 | 65.3 | 3.6 |
| 1 0 10 | 2.2276 | 40.46 | 2 | 204.3 | 0.2 | 62.7 | 3.3 |
| 1 1 −9 | 2.1880 | 41.23 | 2 | 112.7 | 0.1 | 40.5 | 1.3 |
| 0 0 13 | 2.0897 | 43.26 | 2 | 282.9 | 0.3 | 40.9 | 1.2 |
| −1 2 2 | 1.9668 | 46.11 | 2 | 129.8 | 0.1 | 42.8 | 1.2 |
| 1 2 2 | 1.9645 | 46.17 | 2 | 149.2 | 0.1 | 46.3 | 1.4 |
| −1 1 10 | 1.9633 | 46.20 | 2 | 176.9 | 0.1 | 69.1 | 3.1 |
| 1 0 −12 | 1.9601 | 46.28 | 2 | 273.3 | 0.3 | 74.2 | 3.6 |
| 1 1 10 | 1.9594 | 46.30 | 2 | 170.6 | 0.1 | 63.7 | 2.7 |
| 1 0 12 | 1.9566 | 46.37 | 2 | 291.0 | 0.3 | 77.4 | 3.9 |
| 2 0 0 | 1.9517 | 46.49 | 2 | 510.0 | 1.0 | 163.1 | 17.3 |
| 2 0 −1 | 1.9469 | 46.61 | 2 | 324.9 | 0.4 | 93.9 | 5.7 |
| 2 0 1 | 1.9464 | 46.63 | 2 | 247.3 | 0.2 | 73.5 | 3.5 |
| 0 0 14 | 1.9405 | 46.78 | 2 | 238.3 | 0.2 | 84.0 | 4.5 |
| 0 2 7 | 1.9340 | 46.94 | 2 | 255.4 | 0.2 | 90.1 | 5.2 |
| −1 2 4 | 1.8900 | 48.11 | 2 | 100.4 | 0.0 | 65.7 | 2.7 |
| 1 2 4 | 1.8873 | 48.18 | 2 | 80.0 | 0.0 | 58.8 | 2.1 |
| 1 2 −6 | 1.8863 | 48.20 | 2 | 87.6 | 0.0 | 62.0 | 2.4 |
| 1 −2 6 | 1.8863 | 48.20 | 2 | 70.8 | 0.0 | 62.9 | 2.4 |
| 2 0 −4 | 1.8768 | 48.46 | 2 | 32.7 | 0.0 | 49.9 | 1.5 |
| 2 0 4 | 1.8747 | 48.52 | 2 | 37.2 | 0.0 | 47.9 | 1.4 |
| −1 1 11 | 1.8596 | 48.94 | 2 | 103.2 | 0.0 | 42.7 | 1.1 |
| 1 1 −12 | 1.8564 | 49.03 | 2 | 105.5 | 0.0 | 46.2 | 1.3 |
| 1 1 11 | 1.8561 | 49.04 | 2 | 115.7 | 0.0 | 63.7 | 2.4 |
| 0 2 8 | 1.8559 | 49.04 | 2 | 320.3 | 0.3 | 57.5 | 2.0 |
| 0 2 −10 | 1.8520 | 49.16 | 2 | 329.9 | 0.4 | 83.3 | 4.1 |
| 0 1 −14 | 1.8483 | 49.26 | 2 | 82.0 | 0.0 | 45.6 | 1.2 |
| 1 0 −13 | 1.8439 | 49.39 | 2 | 249.6 | 0.2 | 86.6 | 4.4 |
| 1 0 13 | 1.8407 | 49.48 | 2 | 240.0 | 0.2 | 86.9 | 4.4 |
| 0 2 −11 | 1.7750 | 51.44 | 2 | 112.6 | 0.0 | 44.3 | 1.1 |
| −1 1 12 | 1.7633 | 51.81 | 2 | 149.5 | 0.1 | 58.2 | 1.8 |
| 1 1 −13 | 1.7604 | 51.90 | 2 | 158.4 | 0.1 | 60.7 | 2.0 |
| 1 −1 13 | 1.7582 | 51.97 | 2 | 143.2 | 0.1 | 68.8 | 2.6 |
| −1 2 7 | 1.7343 | 52.74 | 2 | 110.1 | 0.0 | 66.1 | 2.3 |
| 1 2 7 | 1.7316 | 52.83 | 2 | 119.6 | 0.0 | 74.9 | 2.9 |
| 1 2 −9 | 1.7304 | 52.87 | 2 | 114.9 | 0.0 | 59.4 | 1.9 |
| 1 −2 9 | 1.7298 | 52.89 | 2 | 126.4 | 0.0 | 57.2 | 1.7 |
| 0 2 −12 | 1.7003 | 53.88 | 2 | 110.0 | 0.0 | 47.1 | 1.1 |
| 2 0 −8 | 1.6936 | 54.11 | 2 | 205.5 | 0.1 | 54.4 | 1.5 |
| 2 0 8 | 1.6906 | 54.21 | 2 | 249.3 | 0.2 | 61.3 | 1.9 |
| −1 2 8 | 1.6774 | 54.67 | 2 | 220.2 | 0.1 | 94.8 | 4.5 |
| 1 2 8 | 1.6748 | 54.76 | 2 | 222.5 | 0.1 | 85.3 | 3.6 |
| 1 2 −10 | 1.6736 | 54.81 | 2 | 254.4 | 0.2 | 121.1 | 7.3 |
| 1 −2 10 | 1.6728 | 54.84 | 2 | 257.2 | 0.2 | 120.4 | 7.2 |
| 1 1 −14 | 1.6715 | 54.88 | 2 | 103.1 | 0.0 | 48.0 | 1.1 |
| 1 1 13 | 1.6712 | 54.89 | 2 | 119.4 | 0.0 | 57.0 | 1.6 |
| 0 1 15 | 1.6433 | 55.91 | 2 | 294.2 | 0.2 | 55.2 | 1.5 |
| 2 0 −9 | 1.6405 | 56.01 | 2 | 325.7 | 0.3 | 93.9 | 4.2 |
| 2 0 9 | 1.6374 | 56.13 | 2 | 307.0 | 0.2 | 94.8 | 4.3 |
| −1 2 9 | 1.6200 | 56.78 | 2 | 194.8 | 0.1 | 49.1 | 1.1 |
| 1 2 9 | 1.6175 | 56.88 | 2 | 169.6 | 0.1 | 47.5 | 1.1 |
| 2 1 −8 | 1.6139 | 57.02 | 2 | 198.0 | 0.1 | 50.3 | 1.2 |
| 2 1 7 | 1.6125 | 57.07 | 2 | 158.0 | 0.1 | 49.4 | 1.1 |
| 2 −1 8 | 1.6123 | 57.08 | 2 | 160.2 | 0.1 | 47.5 | 1.1 |
| −1 1 14 | 1.5918 | 57.88 | 2 | 159.0 | 0.1 | 63.8 | 1.9 |
| 1 1 −15 | 1.5894 | 57.98 | 2 | 150.6 | 0.1 | 53.6 | 1.3 |
| 1 −1 15 | 1.5875 | 58.05 | 2 | 157.7 | 0.1 | 55.3 | 1.4 |
| −2 1 8 | 1.5722 | 58.68 | 2 | 39.0 | 0.0 | 51.2 | 1.2 |
| 0 2 12 | 1.5631 | 59.05 | 2 | 265.4 | 0.2 | 70.8 | 2.2 |
| 0 2 −14 | 1.5597 | 59.19 | 2 | 268.2 | 0.2 | 78.8 | 2.7 |
| 1 0 −16 | 1.5582 | 59.26 | 2 | 54.4 | 0.0 | 57.4 | 1.4 |
| 1 0 16 | 1.5558 | 59.35 | 2 | 71.6 | 0.0 | 72.7 | 2.3 |
| 2 0 11 | 1.5297 | 60.47 | 2 | 125.3 | 0.0 | 52.8 | 1.2 |
| −1 2 11 | 1.5068 | 61.49 | 2 | 256.4 | 0.1 | 104.2 | 4.5 |
| 1 2 11 | 1.5045 | 61.59 | 2 | 271.3 | 0.1 | 104.9 | 4.6 |
| 1 2 −13 | 1.5033 | 61.65 | 2 | 244.9 | 0.1 | 70.0 | 2.0 |
| 1 −2 13 | 1.5024 | 61.69 | 2 | 255.0 | 0.1 | 50.6 | 1.1 |
| 2 −2 1 | 1.5019 | 61.71 | 2 | 448.3 | 0.4 | 120.2 | 6.0 |
| 2 2 −1 | 1.5006 | 61.77 | 2 | 450.3 | 0.4 | 135.3 | 7.5 |
| 2 −2 0 | 1.4998 | 61.81 | 2 | 295.7 | 0.2 | 105.8 | 4.6 |
| 2 −2 2 | 1.4993 | 61.83 | 2 | 239.4 | 0.1 | 104.7 | 4.5 |
| 2 2 −2 | 1.4983 | 61.88 | 2 | 305.4 | 0.2 | 118.6 | 5.8 |
| 2 2 0 | 1.4983 | 61.88 | 2 | 222.4 | 0.1 | 76.3 | 2.4 |
| 2 −2 4 | 1.4809 | 62.69 | 2 | 101.5 | 0.0 | 54.0 | 1.2 |
| 1 0 −17 | 1.4800 | 62.73 | 2 | 103.3 | 0.0 | 83.1 | 2.8 |
| 1 0 17 | 1.4778 | 62.83 | 2 | 103.3 | 0.0 | 73.7 | 2.2 |
| −2 2 3 | 1.4674 | 63.33 | 2 | 17.3 | 0.0 | 62.7 | 1.6 |
| 2 2 3 | 1.4652 | 63.44 | 2 | 30.3 | 0.0 | 67.7 | 1.8 |
| −1 2 12 | 1.4522 | 64.07 | 2 | 224.9 | 0.1 | 53.8 | 1.1 |
| 1 2 12 | 1.4500 | 64.18 | 2 | 216.5 | 0.1 | 54.0 | 1.1 |
| 1 2 −14 | 1.4488 | 64.24 | 2 | 219.4 | 0.1 | 94.2 | 3.5 |
| 1 −2 14 | 1.4479 | 64.29 | 2 | 213.9 | 0.1 | 108.6 | 4.6 |
| 2 2 −6 | 1.4465 | 64.35 | 2 | 53.7 | 0.0 | 59.7 | 1.4 |
| 2 −2 6 | 1.4465 | 64.35 | 2 | 34.2 | 0.0 | 58.9 | 1.3 |
| 1 −3 5 | 1.4284 | 65.27 | 2 | 240.3 | 0.1 | 53.2 | 1.1 |
| −1 2 13 | 1.3993 | 66.80 | 2 | 87.4 | 0.0 | 56.5 | 1.2 |
| −1 3 4 | 1.3959 | 66.99 | 2 | 286.6 | 0.1 | 57.2 | 1.2 |
| 0 2 15 | 1.3776 | 68.00 | 2 | 161.3 | 0.0 | 101.4 | 3.7 |
| 2 0 −14 | 1.3775 | 68.00 | 2 | 225.8 | 0.1 | 80.6 | 2.3 |
| −2 2 7 | 1.3751 | 68.14 | 2 | 199.8 | 0.1 | 86.8 | 2.7 |
| 2 0 14 | 1.3746 | 68.16 | 2 | 180.2 | 0.1 | 79.5 | 2.3 |
| 2 2 −9 | 1.3726 | 68.28 | 2 | 187.7 | 0.1 | 63.2 | 1.4 |
| 2 2 7 | 1.3724 | 68.29 | 2 | 239.5 | 0.1 | 95.6 | 3.3 |
| 2 −2 9 | 1.3720 | 68.31 | 2 | 226.9 | 0.1 | 65.3 | 1.5 |
| −2 2 8 | 1.3462 | 69.81 | 2 | 289.4 | 0.1 | 56.7 | 1.1 |
| 2 2 −10 | 1.3438 | 69.95 | 2 | 293.9 | 0.1 | 79.3 | 2.2 |
| 2 −2 10 | 1.3430 | 70.00 | 2 | 274.9 | 0.1 | 70.8 | 1.7 |

## Limits

Texture, absorption, anomalous scattering and diffuse scattering are left out. The peaks' angles have no error bar, since the learned potential's relaxed structure is too far from DFT's for their lines to be compared. No thermal factors or expansion could be calculated for S42, since too many of its interpolated phonons in the learned potential are imaginary. The neutron pattern is the nuclei's alone, with no magnetic lines.


Relaxed in the learned potential, S42 has the same structure as S26, with no atom over 0.01 Å from its counterpart. So the thermal
  motion and expansion here are that one structure's, and can't tell those polymorphs apart.

Further known sources of error: an incomplete relaxation.